# Raman spectrum: NaB4SbF16, polymorph S81

The nominal charges in NaB4SbF16 are Na +1, B +3, Sb +3 and F -1.

## The Raman tensors

A vibration scatters light if it changes the polarisability. The modes are from r²SCAN+rVV10. Third-order perturbation theory in r²SCAN, in our DFT code, gives how a shift of each atom changes the cell's polarisability. It bounds its own error by the change between its k-meshes and by a sum rule.

It returned these slopes of the polarisability in Å², for a shift of each atom along each axis, and 0.15 Å² as the bound on any one's error. They were then made to sum to zero over the atoms, and averaged over the symmetry.

| Atom | Shift | xx | yy | zz | yz | xz | xy |
| --- | --- | --- | --- | --- | --- | --- | --- |
| B1 | x | -0.0204 | 0.0795 | -0.5741 | 0.1160 | 0.0987 | 0.1799 |
| B1 | y | 0.7627 | 0.1903 | -0.2543 | -0.3882 | -0.3061 | 0.6388 |
| B1 | z | -0.2856 | -0.1671 | 0.3254 | 0.0246 | 0.1764 | -0.1330 |
| B2 | x | -0.1304 | 0.2824 | -0.4927 | -0.0810 | 0.4984 | -0.2308 |
| B2 | y | 0.1738 | -0.3643 | -0.2523 | -0.9148 | -0.2086 | -0.4154 |
| B2 | z | 0.0342 | -0.2594 | -0.3315 | -0.1788 | -0.1704 | -0.2746 |
| B3 | x | -0.1929 | -0.3448 | 1.7512 | -0.1240 | -0.5659 | 0.1148 |
| B3 | y | 1.0266 | 0.4061 | -1.1810 | 0.2861 | -0.2879 | -0.9338 |
| B3 | z | 0.2639 | 0.0289 | -0.4357 | -0.1198 | 0.8354 | 0.2664 |
| B4 | x | 0.1304 | -0.2824 | 0.4927 | 0.0810 | -0.4984 | 0.2308 |
| B4 | y | -0.1738 | 0.3643 | 0.2523 | 0.9148 | 0.2086 | 0.4154 |
| B4 | z | -0.0342 | 0.2594 | 0.3315 | 0.1788 | 0.1704 | 0.2746 |
| B5 | x | 0.1929 | 0.3448 | -1.7512 | 0.1240 | 0.5659 | -0.1148 |
| B5 | y | -1.0266 | -0.4061 | 1.1810 | -0.2861 | 0.2879 | 0.9338 |
| B5 | z | -0.2639 | -0.0289 | 0.4357 | 0.1198 | -0.8354 | -0.2664 |
| B6 | x | 0.2708 | -0.0254 | -0.1756 | -1.3918 | 1.2741 | 0.0186 |
| B6 | y | -0.1934 | -0.2262 | 0.7072 | -0.0622 | -0.0073 | -0.1825 |
| B6 | z | 0.1245 | -0.0355 | 0.2163 | 0.7906 | -0.9318 | -0.3471 |
| B7 | x | 0.0204 | -0.0795 | 0.5741 | -0.1160 | -0.0987 | -0.1799 |
| B7 | y | -0.7627 | -0.1903 | 0.2543 | 0.3882 | 0.3061 | -0.6388 |
| B7 | z | 0.2856 | 0.1671 | -0.3254 | -0.0246 | -0.1764 | 0.1330 |
| B8 | x | -0.2708 | 0.0254 | 0.1756 | 1.3918 | -1.2741 | -0.0186 |
| B8 | y | 0.1934 | 0.2262 | -0.7072 | 0.0622 | 0.0073 | 0.1825 |
| B8 | z | -0.1245 | 0.0355 | -0.2163 | -0.7906 | 0.9318 | 0.3471 |
| F1 | x | -0.0934 | 0.0331 | -0.1125 | 0.0210 | -0.0277 | 0.2513 |
| F1 | y | 0.8200 | 1.8363 | 1.2381 | 1.1210 | 0.5538 | 0.4928 |
| F1 | z | 0.2621 | 0.6558 | 0.7998 | 0.7653 | 0.1487 | 0.2369 |
| F2 | x | 0.2674 | -0.0287 | 0.0337 | 0.0848 | 0.2193 | -0.2775 |
| F2 | y | -0.6766 | -1.6190 | -0.6392 | 0.6187 | -0.0155 | 0.1547 |
| F2 | z | 0.5328 | 0.6665 | 1.0580 | -0.4447 | -0.0011 | 0.1141 |
| F3 | x | 0.0934 | -0.0331 | 0.1125 | -0.0210 | 0.0277 | -0.2513 |
| F3 | y | -0.8200 | -1.8363 | -1.2381 | -1.1210 | -0.5538 | -0.4928 |
| F3 | z | -0.2621 | -0.6558 | -0.7998 | -0.7653 | -0.1487 | -0.2369 |
| F4 | x | -0.4725 | -0.0961 | -1.7933 | -0.0380 | 0.5771 | -0.0266 |
| F4 | y | 0.1604 | 0.5141 | 0.8129 | -0.1533 | -0.1765 | -0.0379 |
| F4 | z | -0.3336 | -0.3221 | 1.0384 | 0.2031 | -0.7660 | 0.1188 |
| F5 | x | -0.6509 | -0.2375 | 0.1469 | 0.1947 | 0.1589 | -0.7651 |
| F5 | y | -1.6576 | -1.5119 | -0.4457 | 0.3949 | 0.2436 | -0.9257 |
| F5 | z | 0.6764 | 0.3317 | 0.2487 | -0.3809 | -0.1708 | 0.3713 |
| F6 | x | 0.6196 | 0.2107 | 0.1222 | 0.0635 | -0.3414 | -0.1535 |
| F6 | y | 0.0225 | 0.3915 | 0.4000 | -0.2371 | 0.1297 | 0.1489 |
| F6 | z | -0.7670 | -0.3648 | -0.9619 | 0.1936 | -0.2135 | -0.0608 |
| F7 | x | -0.6893 | -0.3850 | -0.2319 | -0.1002 | -0.0104 | 0.2513 |
| F7 | y | 0.5287 | 1.5769 | 0.5645 | 0.2165 | 0.1292 | -0.2275 |
| F7 | z | 0.3451 | 0.4012 | 0.6014 | 0.3459 | -0.1448 | -0.0330 |
| F8 | x | 0.0369 | 0.0718 | 0.2099 | -0.0430 | -0.4175 | -0.0606 |
| F8 | y | -0.0720 | 0.1290 | 0.0440 | -0.4479 | 0.0149 | -0.0427 |
| F8 | z | -0.7504 | -0.6885 | -1.9875 | -0.0058 | -0.1697 | -0.0303 |
| F9 | x | 2.6313 | 1.8354 | 1.4841 | 0.0917 | 0.0680 | 1.0694 |
| F9 | y | 2.2379 | 3.1892 | 1.6923 | 0.1498 | 0.0377 | 1.2551 |
| F9 | z | 0.3566 | 0.2008 | 0.4234 | 0.4014 | 0.3224 | 0.1113 |
| F10 | x | -0.2674 | 0.0287 | -0.0337 | -0.0848 | -0.2193 | 0.2775 |
| F10 | y | 0.6766 | 1.6190 | 0.6392 | -0.6187 | 0.0155 | -0.1547 |
| F10 | z | -0.5328 | -0.6665 | -1.0580 | 0.4447 | 0.0011 | -0.1141 |
| F11 | x | -1.4320 | -0.6080 | -0.7417 | 0.2033 | -0.3973 | 0.4286 |
| F11 | y | 0.5281 | 0.9155 | 0.3313 | -0.2569 | -0.0430 | -0.4060 |
| F11 | z | -0.5087 | -0.4363 | -0.6765 | 0.1984 | -0.3171 | 0.0878 |
| F12 | x | -1.5062 | -0.4125 | -0.6493 | -0.0085 | 0.3847 | 0.0040 |
| F12 | y | -0.0130 | 0.1073 | -0.0097 | 0.2033 | -0.0279 | -0.3548 |
| F12 | z | 0.8055 | 0.4712 | 1.0909 | -0.0386 | -0.4358 | -0.0897 |
| F13 | x | -0.5313 | -0.5833 | -0.8412 | 0.1292 | -0.0767 | 0.5780 |
| F13 | y | 1.5363 | 2.1897 | 1.2397 | -0.5289 | 0.4793 | -0.9601 |
| F13 | z | -0.4728 | -0.4753 | -0.5648 | 0.2205 | -0.0476 | 0.3381 |
| F14 | x | -0.0090 | 0.1121 | -0.5054 | 0.2052 | -0.0154 | -0.7193 |
| F14 | y | -1.8035 | -1.3848 | -0.0086 | -0.2447 | 0.3353 | 0.9231 |
| F14 | z | 0.1303 | 0.0903 | 0.2384 | -0.1425 | -0.1100 | -0.0441 |
| F15 | x | 0.1298 | 0.1487 | 0.5179 | 0.6579 | -0.6492 | -0.1470 |
| F15 | y | 0.2434 | 0.4156 | 0.1947 | -0.0709 | 0.3682 | 0.0460 |
| F15 | z | 0.4322 | 0.3899 | 0.7702 | -0.3293 | 0.6184 | -0.0691 |
| F16 | x | 0.6509 | 0.2375 | -0.1469 | -0.1947 | -0.1589 | 0.7651 |
| F16 | y | 1.6576 | 1.5119 | 0.4457 | -0.3949 | -0.2436 | 0.9257 |
| F16 | z | -0.6764 | -0.3317 | -0.2487 | 0.3809 | 0.1708 | -0.3713 |
| F17 | x | 0.5594 | 0.5393 | 0.4670 | 0.1262 | 0.1946 | 0.3496 |
| F17 | y | 0.5898 | 1.1865 | 0.4183 | 0.2321 | -0.0341 | 0.2170 |
| F17 | z | 0.4101 | 0.4557 | 0.7071 | 0.0496 | 0.2151 | 0.0625 |
| F18 | x | -1.1702 | -0.5571 | -1.0521 | 0.1216 | -0.1936 | -0.0224 |
| F18 | y | -0.3275 | -0.6096 | -0.9807 | 0.4975 | -0.4370 | -0.1933 |
| F18 | z | -0.0849 | 0.1303 | 0.2693 | -0.6788 | 0.1213 | -0.1252 |
| F19 | x | -0.5594 | -0.5393 | -0.4670 | -0.1262 | -0.1946 | -0.3496 |
| F19 | y | -0.5898 | -1.1865 | -0.4183 | -0.2321 | 0.0341 | -0.2170 |
| F19 | z | -0.4101 | -0.4557 | -0.7071 | -0.0496 | -0.2151 | -0.0625 |
| F20 | x | -0.0369 | -0.0718 | -0.2099 | 0.0430 | 0.4175 | 0.0606 |
| F20 | y | 0.0720 | -0.1290 | -0.0440 | 0.4479 | -0.0149 | 0.0427 |
| F20 | z | 0.7504 | 0.6885 | 1.9875 | 0.0058 | 0.1697 | 0.0303 |
| F21 | x | -1.3347 | -0.7646 | -0.4001 | -0.0434 | -0.2049 | -0.2633 |
| F21 | y | -0.4992 | -1.2163 | -0.4876 | 0.0751 | -0.1436 | -0.4720 |
| F21 | z | -0.0746 | -0.0227 | -0.0571 | -0.2017 | -0.2933 | -0.0109 |
| F22 | x | -0.6196 | -0.2107 | -0.1222 | -0.0635 | 0.3414 | 0.1535 |
| F22 | y | -0.0225 | -0.3915 | -0.4000 | 0.2371 | -0.1297 | -0.1489 |
| F22 | z | 0.7670 | 0.3648 | 0.9619 | -0.1936 | 0.2135 | 0.0608 |
| F23 | x | 0.0090 | -0.1121 | 0.5054 | -0.2052 | 0.0154 | 0.7193 |
| F23 | y | 1.8035 | 1.3848 | 0.0086 | 0.2447 | -0.3353 | -0.9231 |
| F23 | z | -0.1303 | -0.0903 | -0.2384 | 0.1425 | 0.1100 | 0.0441 |
| F24 | x | 0.4725 | 0.0961 | 1.7933 | 0.0380 | -0.5771 | 0.0266 |
| F24 | y | -0.1604 | -0.5141 | -0.8129 | 0.1533 | 0.1765 | 0.0379 |
| F24 | z | 0.3336 | 0.3221 | -1.0384 | -0.2031 | 0.7660 | -0.1188 |
| F25 | x | -2.6313 | -1.8354 | -1.4841 | -0.0917 | -0.0680 | -1.0694 |
| F25 | y | -2.2379 | -3.1892 | -1.6923 | -0.1498 | -0.0377 | -1.2551 |
| F25 | z | -0.3566 | -0.2008 | -0.4234 | -0.4014 | -0.3224 | -0.1113 |
| F26 | x | 1.1702 | 0.5571 | 1.0521 | -0.1216 | 0.1936 | 0.0224 |
| F26 | y | 0.3275 | 0.6096 | 0.9807 | -0.4975 | 0.4370 | 0.1933 |
| F26 | z | 0.0849 | -0.1303 | -0.2693 | 0.6788 | -0.1213 | 0.1252 |
| F27 | x | 0.5313 | 0.5833 | 0.8412 | -0.1292 | 0.0767 | -0.5780 |
| F27 | y | -1.5363 | -2.1897 | -1.2397 | 0.5289 | -0.4793 | 0.9601 |
| F27 | z | 0.4728 | 0.4753 | 0.5648 | -0.2205 | 0.0476 | -0.3381 |
| F28 | x | -0.1298 | -0.1487 | -0.5179 | -0.6579 | 0.6492 | 0.1470 |
| F28 | y | -0.2434 | -0.4156 | -0.1947 | 0.0709 | -0.3682 | -0.0460 |
| F28 | z | -0.4322 | -0.3899 | -0.7702 | 0.3293 | -0.6184 | 0.0691 |
| F29 | x | 1.4320 | 0.6080 | 0.7417 | -0.2033 | 0.3973 | -0.4286 |
| F29 | y | -0.5281 | -0.9155 | -0.3313 | 0.2569 | 0.0430 | 0.4060 |
| F29 | z | 0.5087 | 0.4363 | 0.6765 | -0.1984 | 0.3171 | -0.0878 |
| F30 | x | 0.6893 | 0.3850 | 0.2319 | 0.1002 | 0.0104 | -0.2513 |
| F30 | y | -0.5287 | -1.5769 | -0.5645 | -0.2165 | -0.1292 | 0.2275 |
| F30 | z | -0.3451 | -0.4012 | -0.6014 | -0.3459 | 0.1448 | 0.0330 |
| F31 | x | 1.5062 | 0.4125 | 0.6493 | 0.0085 | -0.3847 | -0.0040 |
| F31 | y | 0.0130 | -0.1073 | 0.0097 | -0.2033 | 0.0279 | 0.3548 |
| F31 | z | -0.8055 | -0.4712 | -1.0909 | 0.0386 | 0.4358 | 0.0897 |
| F32 | x | 1.3347 | 0.7646 | 0.4001 | 0.0434 | 0.2049 | 0.2633 |
| F32 | y | 0.4992 | 1.2163 | 0.4876 | -0.0751 | 0.1436 | 0.4720 |
| F32 | z | 0.0746 | 0.0227 | 0.0571 | 0.2017 | 0.2933 | 0.0109 |
| Na1 | x | -0.0264 | 0.0554 | -0.1506 | 0.0022 | -0.0083 | 0.0939 |
| Na1 | y | -0.0165 | 0.1025 | -0.1510 | -0.0383 | 0.0198 | 0.0678 |
| Na1 | z | 0.1064 | 0.0693 | -0.1451 | 0.0075 | 0.0655 | -0.0184 |
| Na2 | x | 0.0264 | -0.0554 | 0.1506 | -0.0022 | 0.0083 | -0.0939 |
| Na2 | y | 0.0165 | -0.1025 | 0.1510 | 0.0383 | -0.0198 | -0.0678 |
| Na2 | z | -0.1064 | -0.0693 | 0.1451 | -0.0075 | -0.0655 | 0.0184 |
| Sb1 | x | 1.3643 | 0.5791 | 0.2508 | 0.2282 | 0.2301 | 2.7695 |
| Sb1 | y | 4.4138 | 5.1509 | 3.5349 | 0.0199 | 0.4488 | 0.0140 |
| Sb1 | z | 0.3170 | -0.0034 | 1.2482 | 1.4871 | -0.2775 | 0.3659 |
| Sb2 | x | -1.3643 | -0.5791 | -0.2508 | -0.2282 | -0.2301 | -2.7695 |
| Sb2 | y | -4.4138 | -5.1509 | -3.5349 | -0.0199 | -0.4488 | -0.0140 |
| Sb2 | z | -0.3170 | 0.0034 | -1.2482 | -1.4871 | 0.2775 | -0.3659 |

Summing over the atoms with a mode's eigenvector, over the roots of the masses, gives its Raman tensor, in Å²/√amu. A degenerate mode has one for each partner.

| cm⁻¹ | Symmetry | xx | yy | zz | yz | xz | xy |
| --- | --- | --- | --- | --- | --- | --- | --- |
| 31.1 | Ag | 0.030 | -0.026 | 0.051 | 0.053 | 0.031 | 0.069 |
| 46.7 | Ag | 0.032 | 0.039 | 0.006 | 0.039 | 0.017 | 0.059 |
| 52.1 | Ag | -0.028 | 0.013 | 0.060 | 0.005 | -0.016 | -0.055 |
| 61.7 | Ag | -0.020 | -0.019 | -0.042 | -0.037 | 0.016 | 0.026 |
| 64.2 | Ag | 0.059 | 0.033 | -0.009 | -0.013 | -0.010 | 0.000 |
| 65.6 | Ag | -0.034 | 0.167 | 0.028 | -0.029 | 0.033 | -0.040 |
| 72.0 | Ag | 0.015 | -0.015 | 0.006 | 0.005 | -0.020 | -0.003 |
| 75.1 | Ag | -0.046 | 0.024 | -0.055 | -0.041 | 0.007 | 0.010 |
| 81.0 | Ag | -0.020 | -0.008 | -0.022 | -0.025 | -0.010 | 0.112 |
| 83.7 | Ag | 0.032 | 0.043 | -0.052 | 0.059 | 0.008 | 0.023 |
| 88.0 | Ag | -0.029 | 0.031 | 0.020 | -0.011 | -0.015 | -0.018 |
| 94.3 | Ag | 0.001 | 0.005 | -0.088 | -0.118 | -0.002 | 0.000 |
| 98.1 | Ag | -0.012 | -0.009 | 0.002 | 0.018 | 0.021 | -0.002 |
| 101.5 | Ag | 0.007 | -0.043 | 0.114 | -0.003 | 0.001 | 0.032 |
| 111.2 | Ag | -0.047 | -0.036 | -0.060 | -0.023 | 0.029 | 0.050 |
| 114.1 | Ag | 0.004 | 0.033 | 0.012 | -0.048 | -0.016 | -0.028 |
| 120.1 | Ag | -0.016 | 0.045 | -0.013 | 0.039 | -0.027 | -0.010 |
| 128.6 | Ag | -0.006 | 0.017 | -0.053 | 0.030 | -0.028 | -0.086 |
| 135.1 | Ag | -0.085 | 0.079 | -0.012 | -0.023 | -0.024 | 0.027 |
| 141.8 | Ag | -0.018 | 0.018 | -0.016 | -0.072 | 0.068 | -0.033 |
| 150.7 | Ag | 0.056 | -0.106 | 0.096 | 0.005 | -0.007 | 0.095 |
| 157.9 | Ag | -0.140 | -0.093 | 0.020 | -0.056 | 0.040 | 0.043 |
| 165.5 | Ag | 0.046 | 0.114 | 0.140 | 0.031 | -0.043 | -0.133 |
| 173.4 | Ag | -0.264 | -0.208 | -0.333 | -0.055 | 0.046 | 0.107 |
| 185.9 | Ag | -0.128 | 0.056 | 0.161 | -0.002 | -0.013 | 0.060 |
| 196.1 | Ag | 0.165 | -0.076 | 0.082 | 0.055 | 0.083 | -0.065 |
| 207.1 | Ag | 0.078 | -0.134 | 0.135 | 0.123 | 0.074 | 0.015 |
| 212.4 | Ag | -0.082 | 0.223 | 0.120 | 0.052 | 0.100 | -0.012 |
| 242.0 | Ag | -0.108 | 0.010 | -0.026 | -0.028 | -0.072 | -0.086 |
| 250.5 | Ag | -0.391 | -0.361 | -0.304 | 0.148 | -0.108 | 0.352 |
| 275.7 | Ag | 0.320 | 0.090 | 0.016 | -0.058 | -0.048 | -0.066 |
| 278.8 | Ag | -0.028 | -0.039 | 0.008 | -0.062 | 0.014 | -0.179 |
| 337.7 | Ag | 0.079 | 0.058 | -0.142 | -0.130 | 0.041 | 0.029 |
| 340.1 | Ag | 0.271 | 0.032 | 0.209 | 0.123 | -0.013 | 0.003 |
| 359.1 | Ag | -0.138 | -0.073 | 0.034 | -0.038 | 0.038 | 0.029 |
| 361.8 | Ag | 0.038 | 0.090 | 0.040 | 0.040 | -0.040 | 0.010 |
| 388.1 | Ag | -0.306 | -0.502 | -0.331 | 0.117 | -0.100 | 0.194 |
| 400.9 | Ag | -0.291 | -0.208 | -0.282 | 0.126 | 0.075 | -0.029 |
| 453.9 | Ag | -0.090 | -0.062 | -0.359 | 0.010 | 0.113 | 0.146 |
| 465.1 | Ag | -0.190 | -0.278 | -0.017 | 0.080 | 0.097 | -0.039 |
| 480.6 | Ag | -0.001 | -0.194 | 0.013 | -0.134 | 0.034 | 0.202 |
| 497.5 | Ag | -0.074 | 0.175 | 0.159 | -0.027 | 0.032 | -0.064 |
| 499.2 | Ag | -0.070 | 0.155 | -0.259 | -0.012 | 0.155 | 0.062 |
| 500.9 | Ag | 0.035 | -0.053 | -0.015 | 0.062 | 0.008 | -0.011 |
| 510.3 | Ag | 0.060 | -0.119 | 0.073 | 0.208 | -0.005 | 0.003 |
| 514.7 | Ag | 0.071 | -0.058 | 0.126 | 0.047 | -0.005 | -0.187 |
| 520.0 | Ag | -0.232 | -0.409 | -0.183 | -0.157 | -0.106 | 0.110 |
| 537.0 | Ag | -0.083 | -0.078 | -0.126 | 0.136 | -0.318 | -0.046 |
| 541.5 | Ag | -0.203 | -0.194 | -0.206 | 0.017 | -0.160 | 0.012 |
| 575.8 | Ag | 0.002 | -0.171 | -0.075 | 0.029 | 0.000 | 0.061 |
| 637.1 | Ag | -0.431 | -0.705 | -0.220 | 0.145 | -0.202 | 0.153 |
| 664.2 | Ag | -1.290 | -1.351 | -0.930 | -0.131 | -0.022 | -0.571 |
| 724.2 | Ag | 0.115 | 0.180 | 0.351 | 0.315 | -0.298 | -0.153 |
| 747.0 | Ag | -0.795 | -0.719 | -0.865 | 0.036 | 0.070 | -0.060 |
| 829.8 | Ag | 0.248 | 0.310 | 0.121 | -0.068 | 0.146 | 0.240 |
| 864.4 | Ag | -0.004 | 0.088 | 0.199 | 0.580 | -0.454 | 0.080 |
| 876.9 | Ag | -0.575 | -0.614 | -0.746 | 0.218 | -0.294 | -0.281 |
| 977.5 | Ag | 0.228 | 0.292 | 0.342 | 0.158 | -0.443 | -0.043 |
| 1050.2 | Ag | 0.661 | 0.475 | -0.950 | 0.170 | 0.147 | -0.331 |
| 1081.2 | Ag | 0.109 | 0.169 | -0.052 | 0.166 | -0.179 | 0.154 |
| 1184.5 | Ag | 0.093 | -0.219 | 0.152 | -0.142 | -0.366 | -0.449 |
| 1202.3 | Ag | -0.055 | -0.155 | -0.124 | -0.017 | -0.236 | 0.089 |
| 1231.7 | Ag | 0.448 | -0.021 | -0.201 | -0.518 | -0.099 | -0.010 |
| 1242.2 | Ag | -0.127 | -0.085 | 0.092 | 0.276 | 0.075 | -0.259 |
| 1282.8 | Ag | 0.154 | -0.029 | -0.243 | 0.221 | -0.203 | 0.202 |
| 1292.4 | Ag | 0.130 | -0.168 | 0.170 | -0.085 | -0.020 | 0.058 |

## The lines of a powder

A powder sees only a tensor's mean a and its anisotropy γ, summed in squares over any partners. The activity, here for each primitive cell, is 45a² + 7γ², and the depolarisation ratio is 3γ²/(45a² + 4γ²), which is 0.75 unless the mode keeps the whole symmetry. For the strongest line, at 664 cm⁻¹ (Ag), a² = 1.4166 and γ² = 1.1853 Å⁴/amu, so 45a² + 7γ² = 72.04. A line's area is the activity times (ν₀ − ν)⁴ (n + 1)/ν, where ν₀ is the laser's 18,797 cm⁻¹ and n is the mode's occupation, here 0.043 at 300 K. As the share of the light that is sent straight back, this line's is 13.4 × 10⁻⁹ per cm and steradian.

| cm⁻¹ | Symmetry | a² | γ² | Activity (Å⁴/amu) | Depolarisation | Area (strongest = 100) | Kinetic energy and motion |
| --- | --- | --- | --- | --- | --- | --- | --- |
| 31.1 | Ag | 0.0003 | 0.0301 | 0.226 | 0.67 | 53.1 | F 86% |
| 46.7 | Ag | 0.0007 | 0.0166 | 0.146 | 0.52 | 15.7 | F 82% |
| 52.1 | Ag | 0.0002 | 0.0155 | 0.119 | 0.64 | 10.4 | F 70%, Sb 25% |
| 61.7 | Ag | 0.0007 | 0.0075 | 0.0849 | 0.36 | 5.4 | F 83% |
| 64.2 | Ag | 0.0008 | 0.0044 | 0.0655 | 0.25 | 3.9 | F 76%, Sb 21% |
| 65.6 | Ag | 0.0029 | 0.0421 | 0.426 | 0.42 | 24.2 | F 86% |
| 72.0 | Ag | 0 | 0.0020 | 0.0145 | 0.73 | 0.7 | F 80% |
| 75.1 | Ag | 0.0007 | 0.0112 | 0.108 | 0.45 | 4.8 | F 69%, Sb 22% |
| 81.0 | Ag | 0.0003 | 0.0403 | 0.294 | 0.70 | 11.3 | F 67%, Sb 26% |
| 83.7 | Ag | 0.0001 | 0.0204 | 0.145 | 0.73 | 5.3 | F 86% |
| 88.0 | Ag | 0.0001 | 0.0050 | 0.0372 | 0.67 | 1.2 | F 82% |
| 94.3 | Ag | 0.0007 | 0.0499 | 0.383 | 0.64 | 11.2 | F 68%, Sb 24% |
| 98.1 | Ag | 0 | 0.0025 | 0.0192 | 0.64 | 0.5 | F 89% |
| 101.5 | Ag | 0.0007 | 0.0225 | 0.187 | 0.56 | 4.8 | F 81% |
| 111.2 | Ag | 0.0023 | 0.0120 | 0.187 | 0.24 | 4.1 | F 80% |
| 114.1 | Ag | 0.0003 | 0.0108 | 0.0873 | 0.59 | 1.8 | F 87% |
| 120.1 | Ag | 0 | 0.0107 | 0.0762 | 0.73 | 1.4 | F 87% |
| 128.6 | Ag | 0.0002 | 0.0311 | 0.227 | 0.70 | 3.8 | F 76% |
| 135.1 | Ag | 0 | 0.0257 | 0.181 | 0.74 | 2.8 | F 85% |
| 141.8 | Ag | 0 | 0.0341 | 0.240 | 0.74 | 3.4 | F 77% |
| 150.7 | Ag | 0.0002 | 0.0618 | 0.443 | 0.72 | 5.6 | F 89% |
| 157.9 | Ag | 0.0050 | 0.0400 | 0.507 | 0.31 | 6.0 | F 66%, Na 25% |
| 165.5 | Ag | 0.0100 | 0.0687 | 0.930 | 0.28 | 10.1 | Na 63%, F 25% |
| 173.4 | Ag | 0.0720 | 0.0613 | 3.67 | 0.05 | 36.8 | F 73% |
| 185.9 | Ag | 0.0009 | 0.0755 | 0.568 | 0.66 | 5.1 | F 59%, Na 36% |
| 196.1 | Ag | 0.0032 | 0.0870 | 0.754 | 0.53 | 6.2 | F 58%, Na 38% |
| 207.1 | Ag | 0.0007 | 0.122 | 0.889 | 0.71 | 6.7 | F 63%, Na 30% |
| 212.4 | Ag | 0.0076 | 0.111 | 1.12 | 0.42 | 8.1 | F 83% |
| 242.0 | Ag | 0.0017 | 0.0514 | 0.436 | 0.55 | 2.5 | F 78% |
| 250.5 | Ag | 0.124 | 0.478 | 8.91 | 0.19 | 49.2 | F 82% |
| 275.7 | Ag | 0.0202 | 0.106 | 1.65 | 0.24 | 7.8 | F 95% |
| 278.8 | Ag | 0.0004 | 0.110 | 0.786 | 0.72 | 3.7 | F 97% |
| 337.7 | Ag | 0 | 0.103 | 0.720 | 0.75 | 2.5 | F 98% |
| 340.1 | Ag | 0.0291 | 0.0921 | 1.95 | 0.16 | 6.8 | F 99% |
| 359.1 | Ag | 0.0035 | 0.0341 | 0.396 | 0.35 | 1.3 | F 99% |
| 361.8 | Ag | 0.0031 | 0.0123 | 0.227 | 0.19 | 0.7 | F 100% |
| 388.1 | Ag | 0.144 | 0.218 | 8.02 | 0.09 | 23.0 | F 95% |
| 400.9 | Ag | 0.0679 | 0.0736 | 3.57 | 0.07 | 9.8 | F 96% |
| 453.9 | Ag | 0.0291 | 0.183 | 2.59 | 0.27 | 6.0 | F 92%; stretches B–F |
| 465.1 | Ag | 0.0261 | 0.105 | 1.91 | 0.20 | 4.2 | F 85% |
| 480.6 | Ag | 0.0037 | 0.219 | 1.70 | 0.63 | 3.6 | F 89% |
| 497.5 | Ag | 0.0075 | 0.0758 | 0.870 | 0.35 | 1.8 | F 82%, B 18% |
| 499.2 | Ag | 0.0034 | 0.212 | 1.64 | 0.64 | 3.3 | F 81%, B 19% |
| 500.9 | Ag | 0.0001 | 0.0178 | 0.130 | 0.70 | 0.3 | F 92% |
| 510.3 | Ag | 0 | 0.165 | 1.16 | 0.75 | 2.3 | F 91% |
| 514.7 | Ag | 0.0021 | 0.139 | 1.07 | 0.64 | 2.1 | F 89% |
| 520.0 | Ag | 0.0755 | 0.187 | 4.71 | 0.14 | 9.0 | F 90% |
| 537.0 | Ag | 0.0091 | 0.368 | 2.99 | 0.59 | 5.5 | F 93% |
| 541.5 | Ag | 0.0404 | 0.0787 | 2.37 | 0.11 | 4.3 | F 91% |
| 575.8 | Ag | 0.0066 | 0.0363 | 0.550 | 0.25 | 0.9 | F 68%, B 31% |
| 637.1 | Ag | 0.204 | 0.434 | 12.2 | 0.12 | 17.9 | B 53%, F 46% |
| 664.2 | Ag | 1.42 | 1.19 | 72.0 | 0.05 | 100.0 | F 86% |
| 724.2 | Ag | 0.0463 | 0.680 | 6.84 | 0.42 | 8.5 | F 67%, B 33%; stretches B–F |
| 747.0 | Ag | 0.629 | 0.0457 | 28.6 | 0.00 | 34.2 | F 88% |
| 829.8 | Ag | 0.0513 | 0.279 | 4.26 | 0.24 | 4.5 | F 88% |
| 864.4 | Ag | 0.0089 | 1.68 | 12.2 | 0.71 | 12.1 | F 60%, B 40%; stretches B–F |
| 876.9 | Ag | 0.416 | 0.664 | 23.4 | 0.09 | 22.8 | F 60%, B 40%; stretches B–F |
| 977.5 | Ag | 0.0826 | 0.678 | 8.46 | 0.32 | 7.2 | B 71%, F 29%; stretches B–F |
| 1050.2 | Ag | 0.0039 | 2.81 | 19.9 | 0.74 | 15.4 | B 80%, F 20%; stretches B–F |
| 1081.2 | Ag | 0.0057 | 0.288 | 2.27 | 0.61 | 1.7 | B 76%, F 24%; stretches B–F |
| 1184.5 | Ag | 0.0001 | 1.18 | 8.30 | 0.75 | 5.5 | B 76%, F 24%; stretches B–F |
| 1202.3 | Ag | 0.0124 | 0.199 | 1.95 | 0.44 | 1.3 | B 77%, F 23%; stretches B–F |
| 1231.7 | Ag | 0.0057 | 1.17 | 8.46 | 0.71 | 5.4 | B 77%, F 23%; stretches B–F |
| 1242.2 | Ag | 0.0016 | 0.488 | 3.49 | 0.72 | 2.2 | B 77%, F 23%; stretches B–F |
| 1282.8 | Ag | 0.0016 | 0.511 | 3.65 | 0.73 | 2.2 | B 77%, F 22%; stretches B–F |
| 1292.4 | Ag | 0.0019 | 0.135 | 1.03 | 0.65 | 0.6 | B 77%, F 23%; stretches B–F |

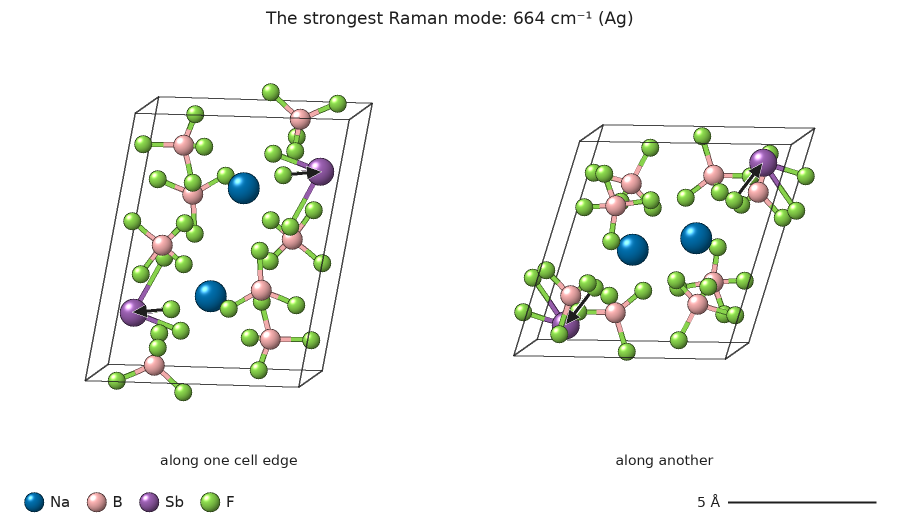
The strongest Raman mode of polymorph S81 of NaB4SbF16, at 664 cm⁻¹ (Ag). Its kinetic energy and motion: F 86%. The arrows give the atoms' displacements, much enlarged and seen along two edges of the cell. Those under 15% of the largest are left out.

With each line a Lorentzian of 6 cm⁻¹, an assumed width, the spectrum's peaks are as follows, in % of the tallest.

| cm⁻¹ | Height |
| --- | --- |
| 31 | 54.1 |
| 47 | 21.3 |
| 52 | 17.6 |
| 65 | 32.1 |
| 76 | 11.9 |
| 81 | 17.9 |
| 94 | 14.3 |
| 101 | 8.4 |
| 112 | 6.9 |
| 120 | 3.8 |
| 129 | 5.7 |
| 135 | 5.2 |
| 142 | 5.8 |
| 151 | 8.5 |
| 158 | 10.1 |
| 166 | 16.5 |
| 174 | 39.1 |
| 186 | 8.4 |
| 196 | 8.4 |
| 208 | 10.0 |
| 212 | 10.7 |
| 250 | 49.8 |
| 276 | 10.6 |
| 340 | 8.6 |
| 360 | 2.3 |
| 388 | 23.6 |
| 401 | 11.1 |
| 454 | 6.5 |
| 465 | 5.0 |
| 481 | 4.2 |
| 499 | 5.6 |
| 520 | 10.2 |
| 537 | 7.3 |
| 540 | 6.5 |
| 576 | 1.2 |
| 637 | 19.1 |
| 664 | 100.0 |
| 724 | 9.4 |
| 747 | 34.4 |
| 830 | 4.7 |
| 864 | 13.4 |
| 877 | 23.5 |
| 978 | 7.3 |
| 1050 | 15.4 |
| 1081 | 1.9 |
| 1184 | 5.6 |
| 1202 | 1.5 |
| 1232 | 5.6 |
| 1242 | 2.6 |
| 1283 | 2.3 |
| 1292 | 0.9 |

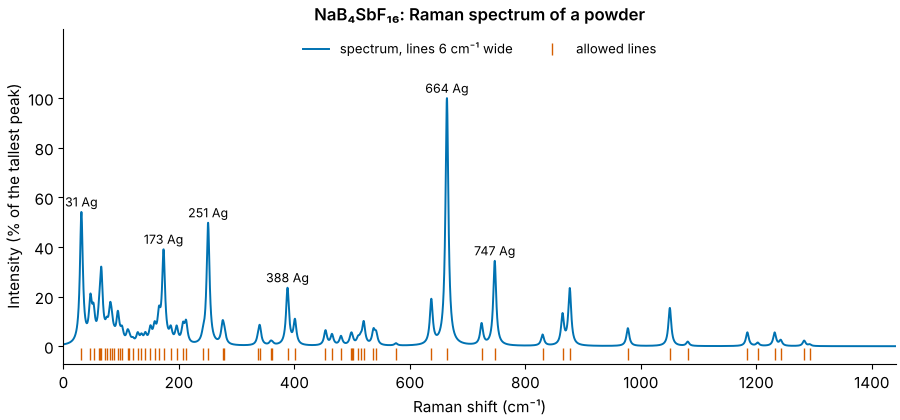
The Stokes Raman spectrum of a powder of polymorph S81 of NaB4SbF16, for a laser at 532 nm and 300 K, with resonance left out, with an assumed width of 6 cm⁻¹. The ticks mark every real line that symmetry allows.

## Error bars

The program's bound of 0.15 Å² is 3% of the largest slope, 5.15 Å². An area goes as a slope's square, so the strongest lines' areas are within about 6%, and weak lines' less well.

The error bars are numerical, and rounded up. They leave out the functional's own error, which is usually the larger, and all effects of temperature.

```
Our DFT code, r²SCAN, the Raman tensors by third-order perturbation theory: 44 atoms (P-1 at rest), 3×2×2 k-points, 500 eV, 3.5 min on one NVIDIA GB200 GPU
```

## Limits

The polarisability is the static one. Widths are assumed, and overtones and longitudinal lines are left out.
